# Thermal expansion and heat capacity: KLuBr4, polymorph S2

The nominal charges in KLuBr4 are K +1, Lu +3 and Br -1.

The phonons here are calculated in the learned interatomic potential that was used for the structure search.

A harmonic crystal doesn't expand. A real one does because its frequencies change with strain, so that straining it can lower the phonons' free energy at the cost of some elastic energy. Two routes are taken. The first expands to first order about the static structure, which gives every direction. The second finds the least of the free energy over several volumes, which also gives the bulk modulus against temperature, but it keeps the static shape of the cell at each volume. Neither includes the change of frequency that the phonons' own amplitudes bring.

## Polymorph S2

The structure (P2_1/c, 24 atoms) was taken from DFT and relaxed again in the learned potential, since phonons need a structure at rest in the forces that are used. Its volume went from 33.690 to 33.661 Å³ per atom, a change of −0.1%, and the furthest that an atom moved within the cell was 0.032 Å. The conventional cell is then a = 7.118, b = 6.701 and c = 17.658 Å, with α = 90.0°, β = 106.4° and γ = 90.0°.

The force constants come from moving each of the 24 atoms of the primitive cell by ±0.02 Å along three axes, in a supercell of 192 atoms whose shortest repeat is 19.6 Å. On a mesh of 12×12×4 wave vectors, which avoids Γ, the frequencies reach 6.31 THz and average 2.98 THz. As interpolated, the lowest is imaginary, at 0.20i THz, and the 0.04% of the modes that are imaginary or under 0.1 THz are left out of every sum.

The softest interpolated modes were calculated again in supercells that hold their wave vectors, which are given in the conventional cell's reciprocal axes.

| q | Atoms in the supercell | Lowest mode as interpolated (THz) | Calculated directly (THz) |
| --- | --- | --- | --- |
| (−1/2, 0, 0) | 48 | 0.26i | 0.39 |

The mesh's modes are spread as follows, per atom of the crystal. Each mode is divided among the elements by their shares of its kinetic energy.

| Frequency (THz) | All | K | Br | Lu |
| --- | --- | --- | --- | --- |
| 0.00 to 0.21 | 0.0049 | 0.0003 | 0.0029 | 0.0017 |
| 0.21 to 0.42 | 0.0224 | 0.0013 | 0.0135 | 0.0076 |
| 0.42 to 0.63 | 0.0822 | 0.0047 | 0.0544 | 0.0231 |
| 0.63 to 0.84 | 0.1005 | 0.0067 | 0.0695 | 0.0244 |
| 0.84 to 1.05 | 0.1149 | 0.0099 | 0.0762 | 0.0287 |
| 1.05 to 1.26 | 0.1338 | 0.0088 | 0.1114 | 0.0136 |
| 1.26 to 1.47 | 0.1549 | 0.0183 | 0.1193 | 0.0174 |
| 1.47 to 1.68 | 0.1940 | 0.0223 | 0.1417 | 0.0300 |
| 1.68 to 1.89 | 0.1913 | 0.0294 | 0.1294 | 0.0324 |
| 1.89 to 2.10 | 0.1389 | 0.0274 | 0.0865 | 0.0250 |
| 2.10 to 2.31 | 0.1444 | 0.0392 | 0.0826 | 0.0226 |
| 2.31 to 2.52 | 0.1668 | 0.0338 | 0.1078 | 0.0253 |
| 2.52 to 2.73 | 0.1039 | 0.0351 | 0.0517 | 0.0171 |
| 2.73 to 2.94 | 0.1137 | 0.0429 | 0.0522 | 0.0186 |
| 2.94 to 3.15 | 0.0660 | 0.0429 | 0.0203 | 0.0028 |
| 3.15 to 3.36 | 0.1001 | 0.0512 | 0.0448 | 0.0041 |
| 3.36 to 3.57 | 0.0443 | 0.0291 | 0.0140 | 0.0012 |
| 3.57 to 3.78 | 0.1146 | 0.0603 | 0.0516 | 0.0026 |
| 3.78 to 3.99 | 0.0538 | 0.0055 | 0.0465 | 0.0018 |
| 3.99 to 4.20 | 0.2138 | 0.0163 | 0.1892 | 0.0084 |
| 4.20 to 4.42 | 0.0735 | 0.0054 | 0.0641 | 0.0039 |
| 4.63 to 4.84 | 0.0734 | 0.0022 | 0.0610 | 0.0101 |
| 4.84 to 5.05 | 0.0975 | 0.0019 | 0.0752 | 0.0204 |
| 5.05 to 5.26 | 0.1341 | 0.0013 | 0.1041 | 0.0287 |
| 5.26 to 5.47 | 0.0819 | 0.0007 | 0.0554 | 0.0258 |
| 5.47 to 5.68 | 0.1087 | 0.0013 | 0.0684 | 0.0389 |
| 5.68 to 5.89 | 0.0719 | 0.0006 | 0.0454 | 0.0259 |
| 5.89 to 6.10 | 0.0793 | 0.0009 | 0.0488 | 0.0297 |
| 6.10 to 6.31 | 0.0200 | 0.0003 | 0.0116 | 0.0081 |

### Heat capacity and entropy

With x = hν/kT, a mode adds k·x²eˣ/(eˣ − 1)² to the heat capacity, k[x/(eˣ − 1) − ln(1 − e⁻ˣ)] to the entropy, and hν/2 + kT ln(1 − e⁻ˣ) to the free energy. These are averaged over the mesh, and given per atom. The mean square frequency is 11.50 THz², which corresponds to a Debye temperature of (h/k)·√(5⟨ν²⟩/3) = 210 K.

| T (K) | Free energy (meV) | Energy (meV) | Entropy (k) | Cv (k) | Cv (J/(g K)) |
| --- | --- | --- | --- | --- | --- |
| 0 | 18.47 | 18.47 | 0.0000 | 0.0000 | 0.0000 |
| 30 | 17.89 | 19.54 | 0.6360 | 1.0146 | 0.0948 |
| 40 | 17.20 | 20.57 | 0.9787 | 1.3745 | 0.1285 |
| 50 | 16.21 | 21.89 | 1.3185 | 1.6723 | 0.1563 |
| 75 | 12.50 | 26.09 | 2.1032 | 2.1836 | 0.2041 |
| 100 | 7.23 | 31.14 | 2.7744 | 2.4689 | 0.2308 |
| 125 | 0.62 | 36.65 | 3.3445 | 2.6333 | 0.2462 |
| 150 | −7.13 | 42.44 | 3.8342 | 2.7339 | 0.2556 |
| 200 | −25.45 | 54.48 | 4.6377 | 2.8430 | 0.2658 |
| 250 | −46.86 | 66.86 | 5.2785 | 2.8969 | 0.2708 |
| 300 | −70.78 | 79.41 | 5.8096 | 2.9272 | 0.2736 |
| 350 | −96.81 | 92.07 | 6.2623 | 2.9459 | 0.2754 |
| 400 | −124.66 | 104.79 | 6.6565 | 2.9581 | 0.2765 |
| 450 | −154.11 | 117.55 | 7.0055 | 2.9665 | 0.2773 |
| 500 | −184.98 | 130.35 | 7.3184 | 2.9726 | 0.2779 |
| 600 | −250.45 | 156.00 | 7.8611 | 2.9806 | 0.2786 |
| 700 | −320.22 | 181.71 | 8.3209 | 2.9854 | 0.2791 |
| 800 | −393.68 | 207.45 | 8.7198 | 2.9885 | 0.2794 |
| 900 | −470.37 | 233.21 | 9.0719 | 2.9907 | 0.2796 |
| 1000 | −549.93 | 258.99 | 9.3871 | 2.9922 | 0.2797 |

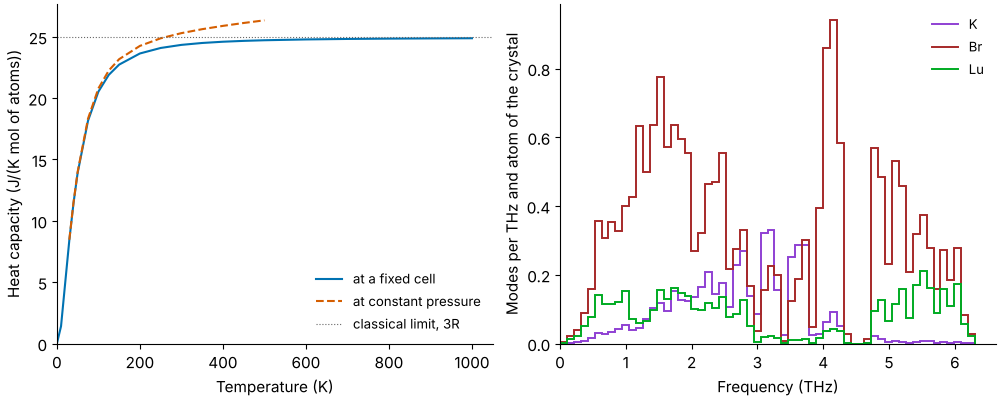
The lattice's heat capacity in S2 (left), and the density of the phonons from which it comes, divided among the elements by their shares of each mode's kinetic energy (right). The curve at constant pressure ends before the strain from warming passes 1.7% in the mean or 3% in one direction.

### Stiffness

The cell was strained by ±0.6% in each of the six Voigt directions, with shears as engineering strains, and its atoms were relaxed each time. x, y and z are the Cartesian axes in which the conventional cell's unit vectors are a = (1.000, 0.000, 0.000), b = (0.000, 1.000, 0.000), c = (−0.283, 0.000, 0.959). Stresses are in GPa, and positive in tension.

| Strain | xx | yy | zz | yz | xz | xy | Energy (meV/atom) | Largest shift (Å) |
| --- | --- | --- | --- | --- | --- | --- | --- | --- |
| +xx | 0.114 | 0.044 | 0.064 | 0.000 | 0.011 | 0.000 | 0.077 | 0.015 |
| −xx | −0.122 | −0.048 | −0.069 | 0.000 | −0.010 | 0.000 | 0.080 | 0.015 |
| +yy | 0.045 | 0.144 | 0.034 | 0.000 | 0.011 | 0.000 | 0.096 | 0.022 |
| −yy | −0.047 | −0.154 | −0.038 | 0.000 | −0.011 | 0.000 | 0.100 | 0.020 |
| +zz | 0.064 | 0.034 | 0.140 | 0.000 | 0.029 | 0.000 | 0.093 | 0.022 |
| −zz | −0.068 | −0.039 | −0.152 | 0.000 | −0.028 | 0.000 | 0.097 | 0.021 |
| +yz | 0.000 | −0.001 | 0.000 | 0.045 | 0.000 | 0.003 | 0.032 | 0.014 |
| −yz | 0.000 | −0.001 | 0.000 | −0.045 | 0.000 | −0.003 | 0.032 | 0.014 |
| +xz | 0.011 | 0.011 | 0.028 | 0.000 | 0.042 | 0.000 | 0.031 | 0.009 |
| −xz | −0.011 | −0.012 | −0.030 | 0.000 | −0.043 | 0.000 | 0.030 | 0.009 |
| +xy | −0.001 | −0.001 | 0.000 | 0.003 | 0.000 | 0.034 | 0.025 | 0.010 |
| −xy | −0.001 | −0.001 | 0.000 | −0.003 | 0.000 | −0.034 | 0.025 | 0.010 |

Each column of the stiffness is the difference between two such stresses over 0.012. So C₁₁ = (0.114 − (−0.122))/0.012 = 19.7 GPa. Making the matrix symmetric and giving it the relaxed structure's symmetry changes no entry by more than 0.1 GPa.

| C (GPa) | xx | yy | zz | yz | xz | xy |
| --- | --- | --- | --- | --- | --- | --- |
| xx | 19.7 | 7.7 | 11.0 | 0.0 | 1.8 | 0.0 |
| yy | 7.7 | 24.9 | 6.1 | 0.0 | 1.9 | 0.0 |
| zz | 11.0 | 6.1 | 24.3 | 0.0 | 4.8 | 0.0 |
| yz | 0.0 | 0.0 | 0.0 | 7.5 | 0.0 | 0.6 |
| xz | 1.8 | 1.9 | 4.8 | 0.0 | 7.1 | 0.0 |
| xy | 0.0 | 0.0 | 0.0 | 0.6 | 0.0 | 5.7 |

Its least eigenvalue is 5.5 GPa, so it resists every strain. Its inverse is the compliance S, and one over the sum of S's upper left nine entries is the static bulk modulus under even pressure, 12.0 GPa.

### Grüneisen parameters

The force constants were calculated again in each of the twelve strained cells. A mode with eigenvector e and angular frequency ω then has γᵢ = −⟨e|∂D/∂εᵢ|e⟩/(2ω²) = −∂ln ω/∂εᵢ, where D is the dynamical matrix, and its volume parameter is the mean of γ along x, y and z. The optical modes at Γ are these. Each tensor is given the relaxed structure's symmetry, since a supercell can have less. Modes within 0.005 THz share their mean. No separate long-range electric term is added to the phonons, so the splitting of longitudinal from transverse optical modes is missing at Γ and rough near it.

| Mode | THz | Mostly | γ xx | γ yy | γ zz | γ volume |
| --- | --- | --- | --- | --- | --- | --- |
| 4 | 0.57 | Br 58% | 1.69 | 2.72 | 0.81 | 1.74 |
| 5 | 0.58 | Br 64% | 0.99 | 3.16 | 3.90 | 2.68 |
| 6 | 0.66 | Br 76% | 1.99 | 1.02 | 3.16 | 2.06 |
| 7 | 0.82 | Br 72% | 2.32 | 4.53 | 2.36 | 3.07 |
| 8 | 0.98 | Br 69% | 1.44 | 1.04 | 0.28 | 0.92 |
| 9 | 1.07 | Br 67% | 1.20 | 1.33 | 4.49 | 2.34 |
| 10 | 1.09 | Br 82% | 0.26 | 0.12 | 0.04 | 0.14 |
| 11 | 1.19 | Br 89% | 0.21 | 1.02 | 0.03 | 0.42 |
| 12 | 1.23 | Br 85% | 1.16 | 2.69 | 0.98 | 1.61 |
| 13 | 1.23 | Br 91% | 1.16 | 2.69 | 0.98 | 1.61 |
| 14 | 1.34 | Br 83% | 0.34 | 2.95 | 1.91 | 1.73 |
| 15 | 1.40 | Br 84% | 2.10 | 4.20 | 0.63 | 2.31 |
| 16 | 1.54 | Br 88% | 0.49 | 2.90 | 0.82 | 1.40 |
| 17 | 1.56 | Br 54% | 0.98 | 2.61 | 0.99 | 1.53 |
| 18 | 1.64 | Br 73% | 1.64 | 2.66 | 1.75 | 2.02 |
| 19 | 1.67 | Br 60% | 0.65 | 1.78 | 0.84 | 1.09 |
| 20 | 1.68 | Br 78% | 1.19 | 3.29 | 1.17 | 1.88 |
| 21 | 1.75 | Br 43% | 0.66 | 1.06 | 1.86 | 1.19 |
| 22 | 1.80 | Br 82% | 0.73 | 1.80 | 1.23 | 1.25 |
| 23 | 1.83 | Br 70% | 1.85 | 3.13 | 0.40 | 1.79 |
| 24 | 1.94 | Br 71% | 1.18 | 0.77 | 0.83 | 0.93 |
| 25 | 1.99 | Br 70% | 0.94 | 1.86 | 0.40 | 1.07 |
| 26 | 2.01 | Br 64% | 0.62 | −0.04 | 0.92 | 0.50 |
| 27 | 2.15 | Br 71% | 1.61 | 1.64 | 0.12 | 1.12 |
| 28 | 2.18 | Br 87% | 1.50 | 1.43 | 0.54 | 1.16 |
| 29 | 2.20 | Br 61% | 1.44 | 2.36 | −0.27 | 1.18 |
| 30 | 2.29 | Br 49% | 2.22 | 3.28 | 1.04 | 2.18 |
| 31 | 2.32 | K 62% | 2.26 | 1.87 | −0.34 | 1.27 |
| 32 | 2.35 | Br 59% | 2.28 | 1.49 | −0.20 | 1.19 |
| 33 | 2.51 | Br 78% | 0.81 | 1.67 | 0.35 | 0.95 |
| 34 | 2.52 | Br 71% | 1.11 | 0.71 | 0.36 | 0.73 |
| 35 | 2.53 | Br 41% | 1.11 | 0.71 | 0.36 | 0.73 |
| 36 | 2.63 | K 60% | 1.97 | −0.31 | 1.26 | 0.97 |
| 37 | 2.64 | Br 41% | 0.49 | 0.09 | 0.46 | 0.34 |
| 38 | 2.71 | Br 67% | 1.00 | 0.36 | 0.89 | 0.75 |
| 39 | 2.79 | K 50% | 0.92 | 0.04 | 0.58 | 0.52 |
| 40 | 2.84 | Br 42% | 0.87 | −0.16 | −0.05 | 0.22 |
| 41 | 2.89 | K 62% | 2.37 | −0.20 | 1.28 | 1.15 |
| 42 | 3.05 | K 65% | 1.90 | 0.02 | 1.02 | 0.98 |
| 43 | 3.26 | Br 64% | 1.83 | 0.52 | 0.83 | 1.06 |
| 44 | 3.27 | Br 63% | 1.91 | 0.42 | 1.07 | 1.13 |
| 45 | 3.40 | K 74% | 1.66 | 0.49 | 2.07 | 1.41 |
| 46 | 3.47 | K 74% | 1.71 | 0.31 | 2.21 | 1.41 |
| 47 | 3.72 | K 59% | 1.62 | 0.50 | 1.98 | 1.37 |
| 48 | 3.82 | Br 81% | 0.90 | 0.43 | 0.62 | 0.65 |
| 49 | 3.92 | Br 89% | 0.87 | 0.20 | 1.19 | 0.75 |
| 50 | 3.95 | Br 82% | 1.32 | 0.19 | 1.57 | 1.03 |
| 51 | 3.97 | Br 94% | 0.38 | 0.54 | 0.85 | 0.59 |
| 52 | 4.02 | Br 91% | 0.69 | 0.29 | 0.96 | 0.65 |
| 53 | 4.06 | Br 90% | 0.49 | 0.90 | 0.66 | 0.68 |
| 54 | 4.13 | Br 88% | 0.75 | 0.94 | 0.74 | 0.81 |
| 55 | 4.17 | Br 89% | 1.31 | 0.37 | 1.37 | 1.02 |
| 56 | 4.31 | Br 57% | 1.58 | 0.34 | 1.73 | 1.22 |
| 57 | 4.79 | Br 92% | 0.95 | 0.38 | 0.50 | 0.61 |
| 58 | 4.80 | Br 91% | 1.02 | 0.30 | 0.51 | 0.61 |
| 59 | 4.93 | Br 67% | 0.28 | 1.06 | 0.41 | 0.58 |
| 60 | 4.97 | Br 75% | 0.35 | 0.74 | 0.51 | 0.53 |
| 61 | 5.01 | Br 77% | 0.29 | 1.14 | 0.43 | 0.62 |
| 62 | 5.11 | Br 95% | 0.33 | 0.62 | 0.33 | 0.42 |
| 63 | 5.20 | Br 73% | 0.28 | 0.96 | 0.42 | 0.55 |
| 64 | 5.23 | Br 73% | 0.19 | 0.85 | 0.46 | 0.50 |
| 65 | 5.40 | Br 65% | 0.60 | 0.33 | 0.59 | 0.51 |
| 66 | 5.46 | Br 64% | 0.53 | 0.42 | 0.57 | 0.50 |
| 67 | 5.50 | Br 65% | 0.65 | 0.46 | 0.71 | 0.61 |
| 68 | 5.54 | Br 54% | 0.23 | 0.34 | 0.50 | 0.36 |
| 69 | 5.61 | Br 64% | 0.05 | 0.36 | 0.59 | 0.33 |
| 70 | 5.89 | Br 68% | 0.19 | 0.31 | 0.44 | 0.31 |
| 71 | 5.99 | Br 65% | 0.12 | 0.23 | 0.58 | 0.31 |
| 72 | 6.28 | Br 57% | 0.23 | 0.33 | 0.52 | 0.36 |

Over the whole mesh, with the branches numbered by frequency at each wave vector:

| Branch | Range (THz) | Mean γ | Its standard deviation | Heat capacity at 300 K (k) | Mostly |
| --- | --- | --- | --- | --- | --- |
| 1 | 0.20i to 0.60 | 4.71 | 6.59 | 0.972 | Br 65% |
| 2 | 0.14 to 0.65 | 2.65 | 1.15 | 0.999 | Br 67% |
| 3 | 0.23 to 0.75 | 2.63 | 0.84 | 0.999 | Br 65% |
| 4 | 0.45 to 0.82 | 2.27 | 0.58 | 0.999 | Br 67% |
| 5 | 0.54 to 0.99 | 2.37 | 0.60 | 0.999 | Br 67% |
| 6 | 0.67 to 1.01 | 2.26 | 0.59 | 0.998 | Br 68% |
| 7 | 0.79 to 1.06 | 2.68 | 0.79 | 0.998 | Br 67% |
| 8 | 0.86 to 1.12 | 2.33 | 0.76 | 0.998 | Br 67% |
| 9 | 0.97 to 1.22 | 1.71 | 0.44 | 0.997 | Br 82% |
| 10 | 1.02 to 1.24 | 1.69 | 0.51 | 0.997 | Br 85% |
| 11 | 1.17 to 1.33 | 1.42 | 0.45 | 0.997 | Br 84% |
| 12 | 1.20 to 1.37 | 1.60 | 0.48 | 0.997 | Br 83% |
| 13 | 1.24 to 1.46 | 1.74 | 0.53 | 0.996 | Br 75% |
| 14 | 1.34 to 1.47 | 1.89 | 0.43 | 0.996 | Br 77% |
| 15 | 1.39 to 1.55 | 1.61 | 0.35 | 0.995 | Br 75% |
| 16 | 1.46 to 1.56 | 1.54 | 0.29 | 0.995 | Br 75% |
| 17 | 1.49 to 1.60 | 1.38 | 0.27 | 0.995 | Br 72% |
| 18 | 1.53 to 1.65 | 1.48 | 0.27 | 0.995 | Br 74% |
| 19 | 1.60 to 1.70 | 1.37 | 0.24 | 0.994 | Br 72% |
| 20 | 1.63 to 1.75 | 1.31 | 0.35 | 0.994 | Br 71% |
| 21 | 1.66 to 1.79 | 1.16 | 0.34 | 0.994 | Br 65% |
| 22 | 1.70 to 1.83 | 1.28 | 0.32 | 0.993 | Br 67% |
| 23 | 1.75 to 1.87 | 1.09 | 0.33 | 0.993 | Br 68% |
| 24 | 1.81 to 1.93 | 0.85 | 0.20 | 0.993 | Br 69% |
| 25 | 1.86 to 1.99 | 0.88 | 0.18 | 0.992 | Br 69% |
| 26 | 1.89 to 2.03 | 0.84 | 0.19 | 0.992 | Br 69% |
| 27 | 1.95 to 2.17 | 0.89 | 0.19 | 0.991 | Br 54% |
| 28 | 1.99 to 2.21 | 1.08 | 0.32 | 0.991 | Br 51% |
| 29 | 2.06 to 2.29 | 0.93 | 0.25 | 0.990 | Br 59% |
| 30 | 2.10 to 2.31 | 0.92 | 0.27 | 0.989 | Br 59% |
| 31 | 2.20 to 2.36 | 1.06 | 0.19 | 0.989 | Br 60% |
| 32 | 2.25 to 2.39 | 1.09 | 0.22 | 0.988 | Br 64% |
| 33 | 2.35 to 2.51 | 0.94 | 0.24 | 0.988 | Br 67% |
| 34 | 2.37 to 2.53 | 1.00 | 0.17 | 0.987 | Br 67% |
| 35 | 2.45 to 2.58 | 0.95 | 0.21 | 0.987 | Br 60% |
| 36 | 2.49 to 2.68 | 0.83 | 0.17 | 0.986 | Br 52% |
| 37 | 2.61 to 2.78 | 0.88 | 0.13 | 0.985 | Br 45% |
| 38 | 2.64 to 2.80 | 0.88 | 0.15 | 0.984 | Br 46% |
| 39 | 2.71 to 2.87 | 0.82 | 0.17 | 0.984 | Br 47% |
| 40 | 2.80 to 2.92 | 0.86 | 0.18 | 0.983 | Br 46% |
| 41 | 2.91 to 3.17 | 0.99 | 0.08 | 0.980 | K 65% |
| 42 | 3.02 to 3.21 | 0.95 | 0.09 | 0.979 | K 65% |
| 43 | 3.17 to 3.32 | 1.07 | 0.09 | 0.978 | K 50% |
| 44 | 3.19 to 3.33 | 1.04 | 0.07 | 0.977 | Br 48% |
| 45 | 3.42 to 3.60 | 1.35 | 0.13 | 0.974 | K 64% |
| 46 | 3.45 to 3.68 | 1.38 | 0.07 | 0.973 | K 63% |
| 47 | 3.63 to 3.78 | 1.28 | 0.15 | 0.971 | K 50% |
| 48 | 3.64 to 3.81 | 1.19 | 0.20 | 0.971 | Br 53% |
| 49 | 3.92 to 4.08 | 0.65 | 0.10 | 0.967 | Br 92% |
| 50 | 3.94 to 4.09 | 0.71 | 0.10 | 0.966 | Br 91% |
| 51 | 3.95 to 4.12 | 0.74 | 0.09 | 0.966 | Br 89% |
| 52 | 3.98 to 4.14 | 0.84 | 0.09 | 0.965 | Br 85% |
| 53 | 4.07 to 4.17 | 0.79 | 0.09 | 0.964 | Br 88% |
| 54 | 4.12 to 4.21 | 0.85 | 0.13 | 0.964 | Br 88% |
| 55 | 4.17 to 4.31 | 0.94 | 0.09 | 0.963 | Br 89% |
| 56 | 4.20 to 4.32 | 0.95 | 0.11 | 0.962 | Br 85% |
| 57 | 4.72 to 4.88 | 0.47 | 0.07 | 0.953 | Br 84% |
| 58 | 4.75 to 4.91 | 0.50 | 0.07 | 0.952 | Br 82% |
| 59 | 4.85 to 4.98 | 0.49 | 0.04 | 0.950 | Br 77% |
| 60 | 4.86 to 5.06 | 0.49 | 0.04 | 0.950 | Br 76% |
| 61 | 5.02 to 5.16 | 0.54 | 0.02 | 0.947 | Br 79% |
| 62 | 5.07 to 5.19 | 0.53 | 0.03 | 0.946 | Br 83% |
| 63 | 5.16 to 5.30 | 0.53 | 0.02 | 0.944 | Br 75% |
| 64 | 5.17 to 5.31 | 0.54 | 0.02 | 0.943 | Br 72% |
| 65 | 5.35 to 5.50 | 0.46 | 0.04 | 0.940 | Br 65% |
| 66 | 5.37 to 5.56 | 0.48 | 0.04 | 0.938 | Br 64% |
| 67 | 5.48 to 5.64 | 0.47 | 0.05 | 0.937 | Br 64% |
| 68 | 5.50 to 5.79 | 0.42 | 0.05 | 0.935 | Br 61% |
| 69 | 5.62 to 5.92 | 0.38 | 0.04 | 0.932 | Br 63% |
| 70 | 5.72 to 5.97 | 0.36 | 0.04 | 0.930 | Br 64% |
| 71 | 5.94 to 6.09 | 0.38 | 0.04 | 0.927 | Br 61% |
| 72 | 5.99 to 6.31 | 0.38 | 0.02 | 0.924 | Br 59% |

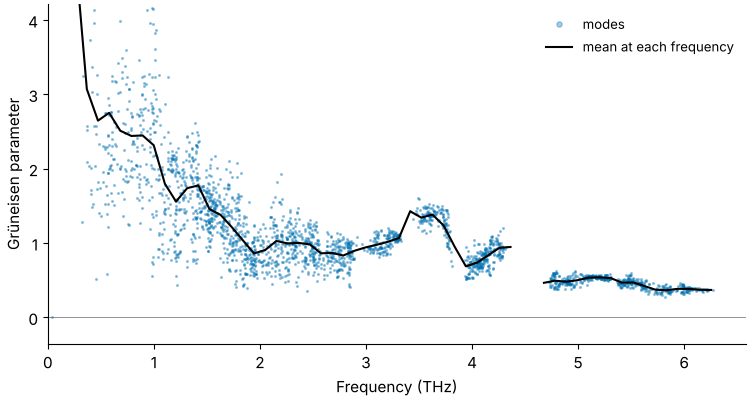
The volume Grüneisen parameters of 2,500 modes of S2 picked at random from the mesh, of which 17 lie outside the plot. A positive one softens as the crystal swells. Modes with a negative one hold 0.0% of the heat capacity at 300 K.

### Expansion to first order

Warming at a fixed cell builds up a thermal pressure, positive in compression, whose slope with temperature is Σ c·γᵢ/V over the modes, where c is a mode's heat capacity. Letting the cell yield turns that into α = S·Σ c·γ/V. At 300 K, Cv = 2.9272 k per atom and V = 33.661 Å³ per atom, so Cv/V = 1.2007 MPa/K.

| Direction | γ, weighted by heat capacity | Thermal pressure's slope (MPa/K) | α (10⁻⁶/K) |
| --- | --- | --- | --- |
| xx | 1.149 | 1.380 | 40.86 |
| yy | 1.362 | 1.635 | 48.92 |
| zz | 0.981 | 1.178 | 18.73 |
| yz | 0.000 | 0.000 | 0.00 |
| xz | 0.182 | 0.218 | −4.87 |
| xy | 0.000 | 0.000 | 0.00 |

The first three add up to a volume coefficient of 108.5×10⁻⁶/K, and the shears are engineering strains. The tensor's principal values are 18.5, 41.1, 48.9×10⁻⁶/K. Zero-point motion alone swells the static cell by 0.54% in volume. The heat capacity at constant pressure adds T·V·α·C·α, which is 0.1151 k per atom at 300 K.

| T (K) | γ = αBV/Cv | α along a (10⁻⁶/K) | along b | along c | α volume | Volume over the static one (%) | Cp (J/(K mol of atoms)) |
| --- | --- | --- | --- | --- | --- | --- | --- |
| 30 | 1.700 | 13.23 | 33.54 | 18.08 | 58.73 | 0.630 | 8.465 |
| 40 | 1.511 | 19.66 | 38.24 | 18.86 | 70.76 | 0.695 | 11.482 |
| 50 | 1.393 | 24.71 | 41.00 | 19.16 | 79.35 | 0.771 | 13.989 |
| 75 | 1.240 | 32.27 | 44.62 | 19.84 | 92.23 | 0.987 | 18.327 |
| 100 | 1.174 | 35.87 | 46.34 | 20.45 | 98.74 | 1.227 | 20.791 |
| 125 | 1.141 | 37.77 | 47.29 | 20.89 | 102.33 | 1.478 | 22.249 |
| 150 | 1.122 | 38.86 | 47.85 | 21.19 | 104.47 | 1.737 | 23.173 |
| 200 | 1.103 | 40.01 | 48.46 | 21.54 | 106.76 | 2.266 | 24.255 |
| 250 | 1.093 | 40.56 | 48.75 | 21.72 | 107.88 | 2.803 | 24.875 |
| 300 | 1.088 | 40.86 | 48.92 | 21.83 | 108.51 | 3.344 | 25.295 |
| 350 | 1.085 | 41.04 | 49.02 | 21.89 | 108.89 | 3.888 | 25.618 |
| 400 | 1.083 | 41.17 | 49.09 | 21.94 | 109.14 | 4.433 | 25.886 |
| 450 | 1.082 | 41.25 | 49.13 | 21.97 | 109.32 | 4.979 | 26.122 |
| 500 | 1.081 | 41.31 | 49.16 | 21.99 | 109.44 | 5.526 | 26.339 |

Under 30 K the mesh is too coarse for the few modes that count. By 600 K the strain from warming has passed 1.7% in the mean or 3% in one direction, and a theory of first order gives no value.

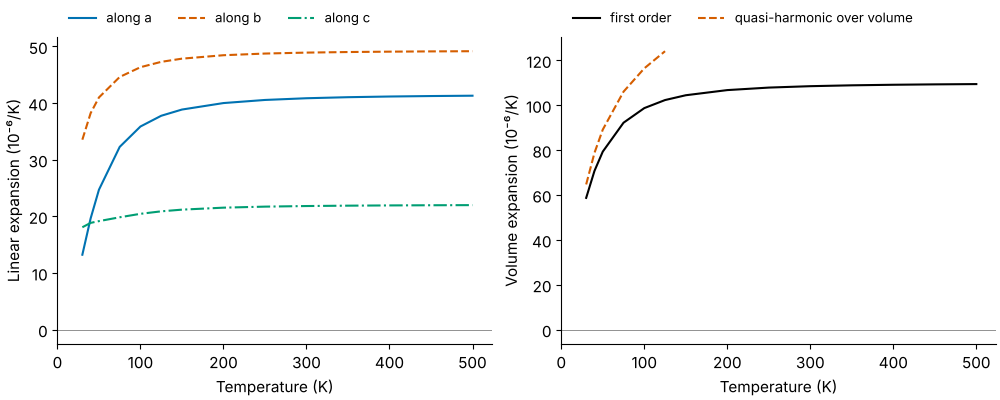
The coefficients of thermal expansion of S2, along the conventional cell's axes to first order (left) and of its volume (right). The first-order curves end before the strain from warming passes 1.7% in the mean or 3% in one direction. The quasi-harmonic curve ends where its least free energy leaves the volumes in the fit, or at 1,000 K.

### The quasi-harmonic approximation over volume

At each of these volumes the cell's shape and the atoms were relaxed in the static potential, and the phonons were calculated again. Energies are in meV per atom, the static one being measured from the static minimum.

| Change (%) | Volume (Å³/atom) | Static energy | Static pressure (GPa) | Lowest mode (THz) | Mean (THz) | Phonons' free energy at 0 K | 300 K | 600 K | 900 K | In the fit |
| --- | --- | --- | --- | --- | --- | --- | --- | --- | --- | --- |
| −3.5 | 32.483 | 1.76 | 0.505 | 0.06 | 3.070 | 19.04 | −67.69 | −244.38 | −461.32 | yes |
| −2.0 | 32.987 | 0.54 | 0.268 | 0.06i | 3.030 | 18.80 | −68.93 | −246.81 | −464.95 | yes |
| −1.0 | 33.324 | 0.13 | 0.127 | 0.15i | 3.003 | 18.63 | −69.84 | −248.60 | −467.61 | yes |
| 0.0 | 33.661 | 0.00 | 0.000 | 0.20i | 2.978 | 18.47 | −70.78 | −250.44 | −470.36 | yes |
| 1.0 | 33.997 | 0.12 | −0.114 | 0.23i | 2.956 | 18.34 | −71.53 | −251.90 | −472.52 | yes |
| 2.0 | 34.334 | 0.47 | −0.212 | 0.26i | 2.933 | 18.20 | −72.43 | −253.67 | −475.15 | yes |
| 3.5 | 34.839 | 1.34 | −0.336 | 0.28i | 2.908 | 18.04 | −73.44 | −255.66 | −478.11 | no |
| 5.0 | 35.344 | 2.56 | −0.436 | 0.28i | 2.888 | 17.92 | −74.34 | −257.43 | −480.76 | no |
| 7.0 | 36.017 | 4.62 | −0.537 | 0.27i | 2.863 | 17.76 | −75.61 | −259.91 | −484.43 | no |
| 9.5 | 36.858 | 7.64 | −0.603 | 0.23i | 2.849 | 17.67 | −76.18 | −260.91 | −485.82 | no |

Modes that are imaginary or under 0.1 THz are left out of the sums, and take their entropy with them. So the fit uses the longest run of volumes round the static one in which a real lowest mode keeps a third of its frequency, the share that is left out changes by under 0.05%, the cell relaxed, and the results lie on smooth curves.

The static energy is fitted by a third-order Birch–Murnaghan curve, which gives the calculated pressures within 0.01 GPa, and the phonons' free energy by a parabola, which misses it at 300 K by at most 0.069 meV per atom. Their sum F is least at the equilibrium volume. There B = V·∂²F/∂V², α = (∂s/∂V)/B with s the entropy, and Cp = Cv + T·V·B·α².

| T (K) | Volume (Å³/atom) | B (GPa) | α volume (10⁻⁶/K) | The same to first order | Cp (J/(K mol of atoms)) |
| --- | --- | --- | --- | --- | --- |
| 0 | 33.8604 | 11.6 | 0.0 | 0.0 | 0.000 |
| 50 | 33.9447 | 11.2 | 89.2 | 79.3 | 14.065 |
| 75 | 34.0284 | 10.8 | 106.1 | 92.2 | 18.406 |
| 100 | 34.1233 | 10.5 | 116.5 | 98.7 | 20.873 |
| 125 | 34.2265 | 10.1 | 124.1 | 102.3 | 22.341 |

By 150 K the least free energy has left the volumes in the fit, and no value is given.

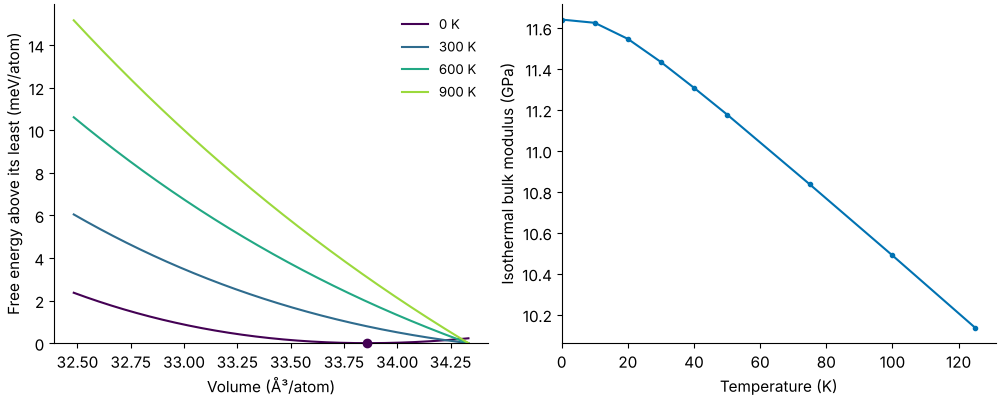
The fitted quasi-harmonic free energy of S2 against volume, each curve measured from its own lowest value, with a dot on each minimum that lies inside the range (left). The bulk modulus is the curvature at the minimum (right).

### Error bars

The first-order calculation was repeated with a supercell of 96 atoms, a mesh of 10×8×4 and strains of ±1.0%. Its lowest mode is 0.28i THz. At 300 K the two runs give the following.

| Run | α along a (10⁻⁶/K) | along b | along c | α volume | γ = αBV/Cv | Static B (GPa) | Cp (J/(K mol of atoms)) | Entropy (J/(K mol of atoms)) |
| --- | --- | --- | --- | --- | --- | --- | --- | --- |
| Main | 40.86 | 48.92 | 21.83 | 108.51 | 1.09 | 12.04 | 25.30 | 48.30 |
| Repeated | 43.79 | 55.46 | 30.04 | 121.51 | 1.22 | 12.05 | 25.46 | 48.29 |

The route over volume ends at 125 K, so the two theories' difference there is carried to 300 K in proportion to the temperature.

The potential was tested against r²SCAN+rVV10 in a cell of 24 atoms of S2, at rest and with every atom moved at random by about 0.06 Å along each axis, one way and then the opposite way. The part of the forces that changes sign is harmonic, and the part that keeps its sign is anharmonic.

| Part | DFT's rms force (eV/Å) | The potential's over DFT's, by least squares | Rms miss |
| --- | --- | --- | --- |
| Harmonic | 0.3775 | 1.01 | 2% |
| Anharmonic | 0.0762 | 1.00 | 1% |

Scaling each set of constants to match DFT gives a further row. The expansion goes as the cubic constants over the square of the harmonic ones, γ as their plain ratio, B as the harmonic ones, and the entropy as −1.5R times their logarithm.

| Value | Source | Arithmetic | Change |
| --- | --- | --- | --- |
| Volume expansion, first order (10⁻⁶/K) | supercell, mesh and strain | 121.51 − 108.51 | 13.00 |
| Volume expansion, first order (10⁻⁶/K) | the two theories | (124.10 − 102.33) × 300/125 | 52.25 |
| Volume expansion, first order (10⁻⁶/K) | the potential against DFT | 108.51 × (1.01²/1.00 − 1) | 2.18 |
| Grüneisen parameter, αBV/Cv | supercell, mesh and strain | 1.22 − 1.09 | 0.13 |
| Grüneisen parameter, αBV/Cv | the two theories | 52.25 × 0.0100, which is BV/Cv in 10⁶ K | 0.52 |
| Grüneisen parameter, αBV/Cv | the potential against DFT | 1.09 × (1.01/1.00 − 1) | 0.01 |
| Cp (J/(K mol of atoms)) | supercell, mesh and strain | 25.46 − 25.30 | 0.16 |
| Cp (J/(K mol of atoms)) | the expansion's bar | 2 × 53.89/108.51 × 0.96, which is Cp − Cv | 0.95 |
| Vibrational entropy (J/(K mol of atoms)) | supercell, mesh and strain | 48.29 − 48.30 | −0.01 |
| Vibrational entropy (J/(K mol of atoms)) | the potential against DFT | 1.5R × ln 1.01 | 0.12 |
| Static bulk modulus (GPa) | supercell, mesh and strain | 12.05 − 12.04 | 0.01 |
| Static bulk modulus (GPa) | the potential against DFT | 12.04 × (1/1.01 − 1) | −0.12 |

A value's bar is the root of the sum of the squares of its changes, and at least one in the last place that is printed.

## The polymorph's values

| At 300 K | Value | Error bar | The bar covers |
| --- | --- | --- | --- |
| Volume expansion, first order (10⁻⁶/K) | 108.5 | ±53.9 | supercell, mesh and strain; the two theories; the potential against DFT |
| Grüneisen parameter, αBV/Cv | 1.09 | ±0.54 | supercell, mesh and strain; the two theories; the potential against DFT |
| Cp (J/(K mol of atoms)) | 25.30 | ±0.96 | supercell, mesh and strain; the expansion's bar |
| Vibrational entropy (J/(K mol of atoms)) | 48.30 | ±0.12 | supercell, mesh and strain; the potential against DFT |
| Static bulk modulus (GPa) | 12.0 | ±0.1 | supercell, mesh and strain; the potential against DFT |
| Cp (J/(g K)) | 0.284 | ±0.011 | supercell, mesh and strain; the expansion's bar |
| Debye temperature of the hot limit, from the mean square frequency (K) | 210 | not calculated | nothing |

The linear expansion of S2 at 300 K, to first order and in 10⁻⁶/K, is:

| Run | Along a | Along b | Along c | Least principal value | Middle | Greatest |
| --- | --- | --- | --- | --- | --- | --- |
| Main | 40.9 | 48.9 | 21.8 | 18.5 | 41.1 | 48.9 |
| Repeated with other settings | 43.8 | 55.5 | 30.0 | 17.5 | 48.5 | 55.5 |

As a test, six supercells were drawn from the harmonic phonons' own distribution of displacements, with zero-point motion. This is the rms force that the harmonic constants miss in them, as a share of the whole, at the first of 100, 300 and 600 K where it passes 40%. A large share need not shift an element's mean frequency much.

| T (K) | All atoms of S2 | K | Br | Lu |
| --- | --- | --- | --- | --- |
| 300 | 42% | 73% | 40% | 26% |

No bar covers anharmonicity beyond the quasi-harmonic level or the functional's error. The test against DFT enters only as overall ratios of the forces in a fixed cell, and strains nothing, so the potential's error can be far over these bars, most of all in the bulk modulus. With the force constants interpolated between the supercell's own wave vectors, S2 has imaginary modes down to 0.26i THz, which are left out of any sum that meets them. At q = (−1/2, 0, 0) in the conventional cell's reciprocal axes, interpolation gives 0.26i THz, and a supercell that holds that wave vector gives 0.39 THz. So that mode is an artefact of the interpolation. In S2 42% of the rms force at 300 K isn't harmonic, so its values at that temperature and above are rough. No separate long-range electric term is added to the phonons, so the splitting of longitudinal from transverse optical modes is missing at Γ and rough near it. Values above room temperature assume that the phase survives.
